# Inelastic neutron scattering: Sr2HSN, polymorph S4

The nominal charges in Sr2HSN are Sr +2, H +1, S -2 and N -3.

The phonons here are calculated in the learned interatomic potential that was used for the structure search.

A neutron that creates a phonon loses that phonon's energy, so the scattering at each momentum transfer Q maps the spectrum. For one mode of angular frequency ω and eigenvector e, the strength is |Σ b·exp(−Q·U·Q/2)·(Q·e)/√m|²·(n + 1)·ħ/(2ω). Σ runs over the primitive cell's N atoms, b is the natural element's coherent scattering length in pymatgen's table, U the atom's mean square displacement, m its mass and n the mode's occupation. The dynamical matrix is taken at Q with the atoms' positions in its phases, so e already holds the phase factor through which the atoms interfere. S(Q, E) is the sum of the strengths in an energy bin, averaged over the directions of Q, and divided by N and by the bin's width. Modes under 0.1 THz are left out.

## Polymorph S4

The phonons are the learned potential's, from a supercell of 280 atoms. In each of 40 shells of Q, 0.25 1/Å thick, 100 vectors were drawn at random. The table gives S(Q, E) in thousandths of fm² per meV and atom, averaged over ranges of Q in 1/Å. Empty rows are skipped. Below the optical modes the scattering comes from few of the vectors, and is the least sure. Warming fills the low modes, but its thermal factor also weakens every one-phonon line, so the warm spectrum can lie under the cold one at high energies.

| Energy (meV) | 20 K, Q 0 to 2 | 20 K, Q 2 to 4 | 20 K, Q 4 to 6 | 20 K, Q 6 to 8 | 20 K, Q 8 to 10 | 300 K, Q 2 to 10 |
| --- | --- | --- | --- | --- | --- | --- |
| 0.0 to 2.6 | 0.0 | 5.4 | 6.6 | 10.1 | 60.3 | 139.5 |
| 2.6 to 5.2 | 0.4 | 13.8 | 13.0 | 33.8 | 77.5 | 149.8 |
| 5.2 to 7.8 | 1.0 | 18.5 | 41.2 | 61.6 | 101.1 | 170.4 |
| 7.8 to 10.4 | 3.5 | 35.3 | 90.9 | 158.3 | 220.8 | 291.7 |
| 10.4 to 13.0 | 5.1 | 45.2 | 110.0 | 178.7 | 276.8 | 295.0 |
| 13.0 to 15.6 | 4.3 | 33.4 | 90.2 | 156.5 | 232.6 | 211.4 |
| 15.6 to 18.2 | 3.0 | 18.4 | 47.9 | 85.0 | 128.7 | 101.7 |
| 18.2 to 20.7 | 2.8 | 17.4 | 45.4 | 80.5 | 133.7 | 91.6 |
| 20.7 to 23.3 | 0.9 | 6.3 | 14.9 | 25.5 | 38.8 | 26.6 |
| 23.3 to 25.9 | 2.1 | 12.1 | 29.2 | 50.3 | 82.3 | 49.9 |
| 25.9 to 28.5 | 2.1 | 13.4 | 35.4 | 61.1 | 88.5 | 54.5 |
| 28.5 to 31.1 | 3.1 | 22.1 | 52.3 | 86.7 | 138.5 | 79.6 |
| 31.1 to 33.7 | 6.8 | 53.6 | 144.3 | 226.7 | 338.3 | 192.7 |
| 33.7 to 36.3 | 2.3 | 19.8 | 55.6 | 104.0 | 131.5 | 76.5 |
| 36.3 to 38.9 | 5.2 | 57.6 | 150.7 | 232.8 | 328.9 | 181.9 |
| 38.9 to 41.5 | 1.3 | 14.6 | 41.5 | 48.8 | 89.5 | 44.1 |
| 41.5 to 44.1 | 2.3 | 25.0 | 66.8 | 88.4 | 141.8 | 71.0 |
| 44.1 to 46.7 | 2.3 | 29.5 | 61.9 | 85.8 | 145.9 | 69.8 |
| 46.7 to 49.3 | 1.3 | 10.4 | 24.6 | 33.4 | 57.1 | 26.3 |
| 49.3 to 51.9 | 0.6 | 5.6 | 7.5 | 12.9 | 18.7 | 9.4 |
| 67.4 to 70.0 | 0.8 | 5.9 | 7.3 | 8.9 | 7.6 | 5.3 |
| 70.0 to 72.6 | 6.5 | 32.7 | 42.9 | 51.1 | 43.5 | 30.1 |
| 72.6 to 75.2 | 8.1 | 39.0 | 75.2 | 78.0 | 64.5 | 45.1 |
| 75.2 to 77.8 | 4.6 | 21.8 | 37.6 | 43.5 | 38.4 | 25.2 |
| 77.8 to 80.4 | 8.2 | 47.4 | 85.2 | 88.6 | 74.8 | 53.2 |
| 404.6 to 407.2 | 2.4 | 10.8 | 25.4 | 47.6 | 39.5 | 21.1 |

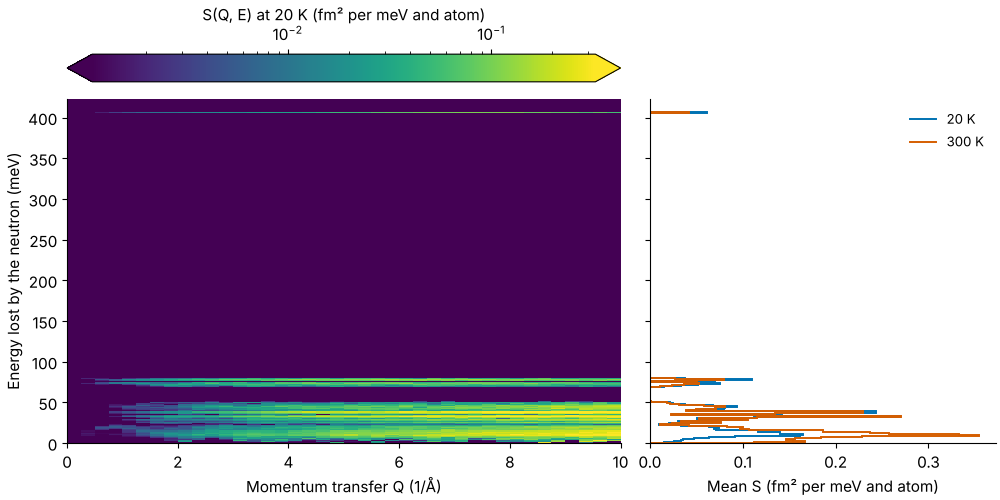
The coherent one-phonon scattering by a powder of S4 at 20 K (left, on a logarithmic scale), and its mean over Q from 2 to 10 1/Å at two temperatures (right). The speckle comes from sampling 100 vectors in each shell of Q.

These are the peaks of the mean spectrum at 20 K. A peak is a bin, 1.30 meV wide, that stands over three combined standard errors above the dip between it and any higher one. The search starts after the first bin that lies wholly above 0.1 THz, and at most the ten highest are listed.

| Energy (meV) | THz | S (fm² per meV and atom) | Standard error of S over ten batches of directions |
| --- | --- | --- | --- |
| 11.0 | 2.67 | 0.1652 | ±0.0057 |
| 25.3 | 6.11 | 0.0668 | ±0.0012 |
| 29.2 | 7.05 | 0.0994 | ±0.0016 |
| 33.1 | 8.00 | 0.2694 | ±0.0058 |
| 38.3 | 9.25 | 0.2433 | ±0.0070 |
| 44.7 | 10.82 | 0.0933 | ±0.0036 |
| 73.3 | 17.71 | 0.0756 | ±0.0019 |
| 78.4 | 18.97 | 0.1102 | ±0.0019 |
| 406.5 | 98.29 | 0.0616 | ±0.0012 |

## Limits

As a test, six supercells were drawn from the harmonic phonons' own distribution of displacements, with zero-point motion. This is the rms force that the harmonic constants miss in them, as a share of the whole, at the first of 100, 300 and 600 K where it passes 40%. A large share need not shift an element's mean frequency much.

| T (K) | All atoms of S4 | H | N | S | Sr |
| --- | --- | --- | --- | --- | --- |
| 100 | 53% | 54% | 54% | 13% | 23% |

The bars cover the sampling alone. Incoherent scattering, absorption, scattering by several phonons and the modes' widths are left out, as is which Q and E an instrument can reach. In S4 53% of the rms force at 100 K isn't harmonic, so its values at that temperature and above are rough. No separate long-range electric term is added to the phonons, so the splitting of longitudinal from transverse optical modes is missing at Γ and rough near it. Ordinary hydrogen scatters mostly incoherently, so a measured spectrum would follow its own motion instead.
